# Raman spectra of a single crystal: LaYb2Ge3F19, polymorph F2

The nominal charges in LaYb2Ge3F19 are La +3, Yb +2, Ge +4 and F -1.

The state of this polymorph that was run is F2-1.

The modes are from r²SCAN+rVV10 with a Hubbard U of 3.33 eV on Yb, and the response to a field from HSE06, in our DFT code. The log of the vibrations tells of the spins and the U.

A single crystal shows a mode's Raman tensor entry by entry. With the laser polarised along i and the analyser along j, a line's area goes as the square of the entry ij, summed over a degenerate mode's partners, times (ν₀ − ν)⁴ (n + 1)/ν, as in a powder. The tensors are those calculated for the Raman spectrum, in the Cartesian axes of the relaxed cell, and are printed in its log.

The largest area is that of the mode at 672 cm⁻¹ (A) in the geometry xx, where the squared entry is 2.4895 Å⁴/amu. With that as 100, at 532 nm and 300 K, the areas are:

| cm⁻¹ | Symmetry | xx | yy | zz | yz | xz | xy |
| --- | --- | --- | --- | --- | --- | --- | --- |
| 36.7 | A | 36.8 | 0.6 | 3.6 | 0.3 | 1.0 | 1.3 |
| 42.8 | A | 1.7 | 0.0 | 0.6 | 5.4 | 0.0 | 1.5 |
| 44.7 | A | 0.1 | 34.9 | 1.6 | 2.3 | 0.2 | 0.6 |
| 52.0 | A | 7.0 | 0.7 | 0.7 | 0.1 | 0.3 | 1.3 |
| 57.9 | A | 2.4 | 3.2 | 0.1 | 0.2 | 8.4 | 0.4 |
| 59.1 | A | 1.3 | 0.7 | 5.8 | 0.0 | 0.1 | 1.2 |
| 62.5 | A | 2.0 | 4.7 | 0.0 | 1.7 | 4.0 | 1.3 |
| 65.9 | A | 2.4 | 3.2 | 2.3 | 0.3 | 2.2 | 0.0 |
| 71.9 | A | 0.1 | 9.0 | 0.4 | 0.1 | 0.5 | 0.2 |
| 72.3 | A | 0.9 | 4.9 | 1.0 | 0.1 | 0.2 | 1.8 |
| 76.0 | A | 15.0 | 0.0 | 2.6 | 0.0 | 0.0 | 0.7 |
| 77.9 | A | 1.8 | 12.4 | 0.8 | 1.2 | 0.9 | 0.0 |
| 80.4 | A | 0.0 | 9.4 | 0.0 | 2.8 | 0.1 | 0.1 |
| 84.5 | A | 0.1 | 8.9 | 0.0 | 8.9 | 0.2 | 1.9 |
| 90.5 | A | 4.2 | 2.0 | 0.3 | 0.0 | 1.2 | 0.0 |
| 95.0 | A | 0.4 | 12.6 | 4.4 | 0.7 | 1.7 | 0.7 |
| 97.8 | A | 0.4 | 1.8 | 6.3 | 0.8 | 0.1 | 1.4 |
| 100.6 | A | 0.2 | 1.0 | 0.3 | 1.8 | 0.2 | 0.8 |
| 102.7 | A | 0.8 | 2.5 | 2.0 | 0.0 | 0.1 | 0.2 |
| 105.0 | A | 1.3 | 0.0 | 0.1 | 0.5 | 0.0 | 0.0 |
| 107.9 | A | 0.1 | 1.1 | 0.5 | 0.0 | 0.7 | 0.2 |
| 111.2 | A | 0.2 | 0.1 | 7.6 | 1.1 | 0.8 | 0.6 |
| 113.2 | A | 0.1 | 1.4 | 8.0 | 0.8 | 0.0 | 0.2 |
| 117.1 | A | 1.4 | 1.2 | 0.1 | 0.0 | 0.4 | 0.6 |
| 117.9 | A | 3.4 | 0.0 | 0.0 | 0.3 | 0.2 | 0.0 |
| 118.3 | A | 0.2 | 2.6 | 0.1 | 0.1 | 1.4 | 0.6 |
| 122.1 | A | 0.0 | 4.1 | 3.5 | 1.2 | 0.1 | 0.0 |
| 124.6 | A | 1.2 | 1.9 | 0.6 | 0.0 | 1.2 | 0.0 |
| 129.9 | A | 2.7 | 0.8 | 0.9 | 0.2 | 0.0 | 0.2 |
| 132.9 | A | 0.0 | 5.0 | 0.0 | 0.1 | 0.1 | 0.1 |
| 137.1 | A | 4.8 | 0.1 | 4.9 | 1.6 | 4.6 | 0.1 |
| 138.2 | A | 1.5 | 0.3 | 0.5 | 2.5 | 0.2 | 0.0 |
| 140.5 | A | 0.1 | 1.9 | 5.7 | 0.1 | 0.0 | 0.2 |
| 143.4 | A | 0.4 | 0.1 | 4.3 | 0.6 | 0.0 | 0.0 |
| 143.9 | A | 5.5 | 0.4 | 0.2 | 0.2 | 0.2 | 0.1 |
| 145.4 | A | 1.3 | 1.3 | 0.0 | 0.5 | 1.5 | 0.0 |
| 145.8 | A | 3.3 | 0.7 | 0.0 | 2.4 | 0.1 | 1.5 |
| 149.8 | A | 0.3 | 0.6 | 0.9 | 0.4 | 0.1 | 0.1 |
| 150.8 | A | 0.0 | 0.1 | 3.4 | 2.2 | 0.4 | 0.3 |
| 154.5 | A | 0.0 | 0.0 | 1.0 | 0.5 | 0.1 | 0.5 |
| 156.0 | A | 0.0 | 3.1 | 0.7 | 0.3 | 0.2 | 0.0 |
| 158.9 | A | 0.0 | 0.1 | 0.4 | 0.3 | 2.1 | 0.0 |
| 162.4 | A | 0.0 | 0.1 | 1.8 | 0.0 | 0.8 | 0.7 |
| 164.0 | A | 4.3 | 0.0 | 0.6 | 0.3 | 0.0 | 0.0 |
| 165.0 | A | 0.8 | 0.2 | 1.2 | 0.1 | 0.7 | 0.2 |
| 166.7 | A | 3.8 | 0.4 | 0.4 | 0.0 | 0.7 | 1.0 |
| 169.5 | A | 0.1 | 2.2 | 0.1 | 0.1 | 0.4 | 0.1 |
| 171.6 | A | 0.6 | 1.3 | 0.0 | 1.7 | 1.7 | 0.1 |
| 175.7 | A | 0.8 | 0.0 | 0.1 | 0.1 | 0.3 | 0.0 |
| 177.9 | A | 0.2 | 0.4 | 0.7 | 0.3 | 0.3 | 0.3 |
| 184.2 | A | 2.9 | 0.2 | 0.8 | 0.4 | 0.5 | 0.8 |
| 186.1 | A | 2.3 | 1.5 | 1.6 | 0.1 | 1.0 | 0.1 |
| 189.3 | A | 5.9 | 0.6 | 0.1 | 0.0 | 0.1 | 0.0 |
| 191.3 | A | 1.2 | 0.2 | 0.1 | 0.0 | 0.2 | 0.1 |
| 194.4 | A | 6.4 | 0.1 | 1.0 | 0.4 | 0.5 | 0.5 |
| 200.1 | A | 0.3 | 1.2 | 0.0 | 0.0 | 0.1 | 0.1 |
| 204.1 | A | 0.0 | 1.3 | 0.0 | 0.0 | 0.4 | 3.0 |
| 208.4 | A | 0.1 | 12.4 | 1.4 | 0.1 | 0.6 | 0.0 |
| 213.0 | A | 3.8 | 1.4 | 1.5 | 0.5 | 0.0 | 0.0 |
| 214.7 | A | 0.5 | 0.9 | 0.1 | 0.0 | 0.0 | 0.6 |
| 218.2 | A | 1.4 | 0.7 | 0.2 | 0.0 | 0.6 | 0.8 |
| 219.3 | A | 1.5 | 0.1 | 0.1 | 0.0 | 0.0 | 0.1 |
| 222.8 | A | 0.3 | 0.0 | 0.0 | 0.3 | 0.3 | 0.1 |
| 224.3 | A | 2.6 | 0.1 | 0.1 | 0.2 | 0.3 | 0.7 |
| 228.0 | A | 0.3 | 1.0 | 0.0 | 0.4 | 0.0 | 0.0 |
| 229.6 | A | 1.9 | 3.3 | 0.0 | 0.0 | 0.4 | 0.4 |
| 231.0 | A | 0.0 | 1.3 | 1.3 | 1.0 | 0.0 | 0.2 |
| 232.2 | A | 0.3 | 6.4 | 1.1 | 0.6 | 1.4 | 0.2 |
| 238.0 | A | 40.8 | 0.8 | 0.5 | 1.1 | 0.5 | 0.8 |
| 243.3 | A | 1.0 | 0.0 | 0.0 | 1.6 | 0.9 | 0.3 |
| 246.4 | A | 7.3 | 0.2 | 0.7 | 0.1 | 0.3 | 0.7 |
| 247.7 | A | 3.1 | 3.9 | 3.3 | 0.0 | 0.1 | 0.7 |
| 254.0 | A | 0.4 | 11.7 | 0.2 | 0.6 | 2.3 | 0.0 |
| 256.3 | A | 3.5 | 0.2 | 1.4 | 0.2 | 0.1 | 0.1 |
| 259.5 | A | 16.4 | 0.0 | 0.2 | 0.1 | 1.6 | 0.1 |
| 262.0 | A | 2.4 | 2.5 | 0.2 | 3.3 | 0.0 | 1.8 |
| 273.6 | A | 8.3 | 0.6 | 0.1 | 0.1 | 3.8 | 0.1 |
| 287.3 | A | 10.6 | 0.3 | 0.0 | 0.3 | 1.0 | 0.3 |
| 292.9 | A | 0.4 | 0.2 | 0.0 | 0.1 | 0.1 | 0.3 |
| 293.9 | A | 0.7 | 0.1 | 0.7 | 1.0 | 1.0 | 0.4 |
| 296.7 | A | 0.1 | 0.0 | 13.6 | 1.2 | 0.0 | 0.0 |
| 300.3 | A | 0.2 | 0.2 | 0.9 | 3.9 | 1.3 | 0.0 |
| 306.9 | A | 0.0 | 3.2 | 0.1 | 3.7 | 4.0 | 0.0 |
| 310.0 | A | 2.1 | 0.1 | 0.0 | 0.4 | 0.3 | 0.9 |
| 310.9 | A | 4.1 | 0.7 | 2.6 | 0.7 | 0.9 | 0.0 |
| 314.9 | A | 0.4 | 0.2 | 3.7 | 0.6 | 0.4 | 0.1 |
| 316.3 | A | 0.4 | 0.2 | 0.0 | 0.4 | 1.6 | 1.5 |
| 318.7 | A | 0.1 | 0.2 | 2.0 | 0.0 | 0.8 | 0.5 |
| 319.9 | A | 0.1 | 3.5 | 7.6 | 0.7 | 1.4 | 2.2 |
| 322.4 | A | 0.4 | 0.4 | 3.9 | 0.0 | 0.6 | 0.4 |
| 325.4 | A | 0.1 | 0.5 | 1.1 | 2.1 | 0.0 | 2.6 |
| 328.0 | A | 0.1 | 2.5 | 0.0 | 0.2 | 0.2 | 2.2 |
| 328.9 | A | 6.9 | 0.4 | 0.1 | 0.8 | 0.7 | 1.5 |
| 331.9 | A | 1.7 | 0.9 | 4.9 | 0.0 | 0.2 | 1.8 |
| 333.3 | A | 0.1 | 4.0 | 0.0 | 0.5 | 0.4 | 0.8 |
| 336.7 | A | 0.1 | 0.5 | 0.5 | 0.3 | 0.0 | 0.7 |
| 340.8 | A | 0.0 | 0.3 | 0.4 | 0.2 | 0.1 | 0.1 |
| 343.9 | A | 0.0 | 1.4 | 11.2 | 1.8 | 0.6 | 0.4 |
| 346.9 | A | 0.5 | 1.8 | 0.1 | 0.5 | 0.1 | 0.1 |
| 348.8 | A | 0.2 | 0.5 | 3.2 | 0.0 | 0.1 | 0.7 |
| 350.3 | A | 0.4 | 2.9 | 0.2 | 0.1 | 0.2 | 0.2 |
| 352.5 | A | 0.1 | 0.2 | 0.0 | 0.1 | 3.1 | 1.5 |
| 356.4 | A | 1.8 | 0.0 | 1.0 | 0.0 | 0.0 | 1.5 |
| 360.3 | A | 0.0 | 1.8 | 0.9 | 0.1 | 0.0 | 0.3 |
| 363.1 | A | 0.4 | 7.0 | 0.5 | 0.0 | 0.4 | 0.0 |
| 365.9 | A | 0.2 | 0.5 | 0.0 | 0.0 | 0.2 | 3.6 |
| 369.7 | A | 1.3 | 32.7 | 5.6 | 1.1 | 0.1 | 0.0 |
| 374.2 | A | 1.2 | 2.6 | 0.6 | 0.1 | 0.2 | 0.6 |
| 382.6 | A | 0.0 | 14.7 | 0.6 | 0.8 | 0.8 | 0.0 |
| 387.2 | A | 0.5 | 1.3 | 0.0 | 0.7 | 0.3 | 1.5 |
| 391.5 | A | 0.4 | 0.1 | 0.5 | 2.3 | 3.0 | 0.4 |
| 395.6 | A | 0.7 | 0.9 | 0.5 | 0.8 | 1.5 | 1.8 |
| 399.8 | A | 1.5 | 0.9 | 2.6 | 0.4 | 0.4 | 0.3 |
| 412.0 | A | 2.3 | 0.9 | 0.0 | 3.0 | 0.5 | 2.1 |
| 416.3 | A | 3.1 | 2.0 | 0.5 | 0.8 | 0.4 | 0.1 |
| 418.7 | A | 1.4 | 0.8 | 13.1 | 0.2 | 0.0 | 0.6 |
| 422.8 | A | 12.9 | 0.2 | 1.3 | 0.1 | 0.0 | 0.1 |
| 427.3 | A | 1.4 | 0.0 | 0.9 | 0.0 | 0.2 | 0.5 |
| 451.5 | A | 2.4 | 23.9 | 5.6 | 0.1 | 0.0 | 1.7 |
| 459.2 | A | 8.3 | 6.0 | 11.6 | 1.0 | 0.0 | 0.9 |
| 465.2 | A | 31.2 | 28.3 | 1.5 | 0.3 | 0.3 | 0.6 |
| 475.5 | A | 25.5 | 0.5 | 57.7 | 1.0 | 2.1 | 2.7 |
| 482.8 | A | 0.5 | 5.8 | 18.1 | 0.0 | 3.5 | 0.4 |
| 488.3 | A | 14.3 | 7.2 | 4.4 | 0.2 | 0.2 | 0.2 |
| 496.4 | A | 16.9 | 15.2 | 5.3 | 0.1 | 0.2 | 1.3 |
| 514.5 | A | 8.7 | 2.1 | 11.0 | 0.8 | 0.2 | 1.3 |
| 526.4 | A | 0.6 | 0.0 | 6.9 | 0.6 | 0.2 | 0.4 |
| 528.7 | A | 5.9 | 3.5 | 0.7 | 0.3 | 0.6 | 0.1 |
| 549.7 | A | 0.9 | 0.1 | 4.7 | 0.0 | 1.0 | 0.0 |
| 552.2 | A | 0.9 | 0.4 | 5.2 | 0.2 | 0.4 | 0.6 |
| 560.1 | A | 0.0 | 0.5 | 1.2 | 0.1 | 0.0 | 0.8 |
| 561.6 | A | 0.5 | 0.5 | 2.5 | 0.1 | 0.0 | 1.8 |
| 567.6 | A | 1.7 | 1.1 | 0.9 | 1.1 | 0.0 | 0.0 |
| 574.0 | A | 3.0 | 0.1 | 0.2 | 0.9 | 0.6 | 0.0 |
| 584.7 | A | 0.3 | 1.1 | 0.4 | 0.2 | 0.2 | 1.5 |
| 594.2 | A | 3.5 | 3.1 | 2.6 | 0.3 | 0.0 | 0.3 |
| 606.7 | A | 2.6 | 0.2 | 2.5 | 0.3 | 0.6 | 1.1 |
| 613.0 | A | 1.2 | 0.0 | 0.5 | 2.0 | 0.1 | 0.0 |
| 614.8 | A | 0.1 | 1.7 | 0.0 | 0.8 | 0.0 | 1.1 |
| 630.1 | A | 0.8 | 6.4 | 8.1 | 0.5 | 0.2 | 0.2 |
| 635.2 | A | 3.6 | 5.6 | 3.0 | 1.1 | 0.1 | 0.0 |
| 645.1 | A | 6.7 | 10.8 | 2.3 | 0.9 | 0.1 | 0.0 |
| 650.6 | A | 0.0 | 5.0 | 3.5 | 0.3 | 0.7 | 2.2 |
| 652.7 | A | 3.5 | 14.9 | 12.8 | 1.0 | 0.1 | 0.2 |
| 658.6 | A | 0.6 | 0.0 | 0.2 | 0.1 | 0.4 | 0.1 |
| 666.5 | A | 23.6 | 23.0 | 19.2 | 0.0 | 0.3 | 0.0 |
| 672.4 | A | 100.0 | 71.7 | 95.5 | 0.0 | 0.5 | 0.0 |

The polar modes' values are for transverse waves, and a geometry that makes a longitudinal or an oblique wave would shift them.

The Raman tensors are static ones, which hold for a laser well below the crystal's electronic transitions. On its k-mesh, r²SCAN+rVV10+U gives 1.76 eV for both the gap and the smallest direct gap. The HSE06 run for the field gives a gap of 3.77 eV on its own mesh. The laser's 2.33 eV lies within the range of these gaps, so the light may be absorbed, and the scattering may be resonant or nearly so.

These gaps are only a guide to where absorption starts, since semilocal functionals tend to make gaps too small, a k-mesh can miss the band edges, and excitons are left out. The modes' frequencies and symmetries don't depend on the laser, but the strengths are those of scattering far from resonance, and a spectrum measured with this laser may have different ones.

A band gap doesn't give the energies of any transitions within the f shell of Yb, which can lie below it. One near the laser's energy could change the lines' strengths.

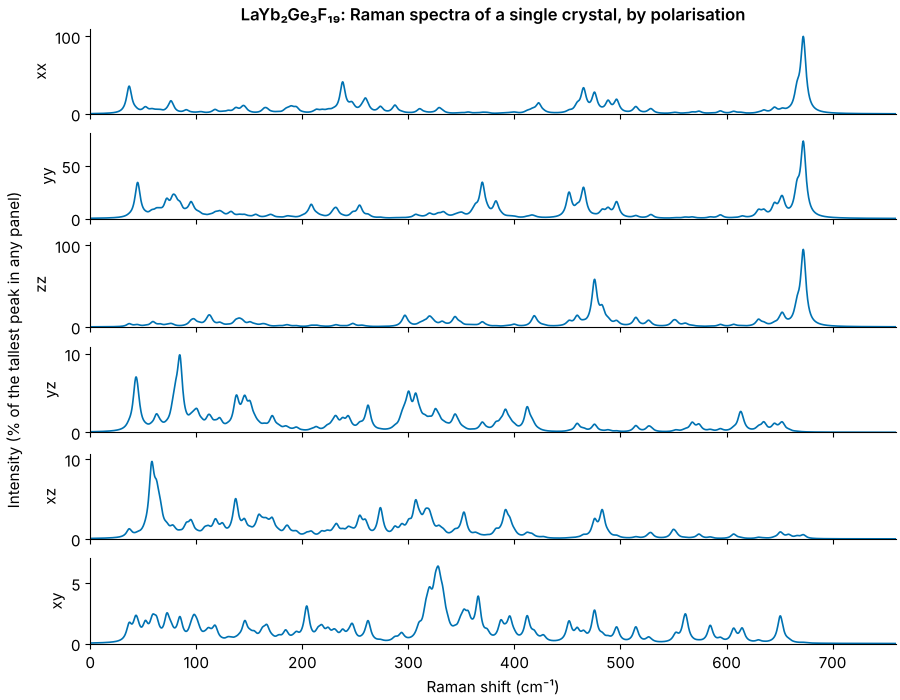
The Raman spectra of a single crystal of polymorph F2 of LaYb2Ge3F19 at 532 nm and 300 K, with resonance left out. Each panel's two letters are the Cartesian axes along which the incoming and the scattered light are polarised, and each has its own scale. Lines are drawn 6 cm⁻¹ wide.
